# The statistical mechanics of LiErAlPbBr9

The nominal charges in LiErAlPbBr9 are Li +1, Er +3, Al +3, Pb +2 and Br -1. This works out the orderings within each of its polymorphs, which polymorph is lowest at each temperature, and whether it would split into other compounds. These energies come from a learned interatomic potential, not from DFT, and are for static structures at zero pressure. Heights are in meV per atom above the lowest state that the search found. A structure is given by its space group, its conventional cell in Å and degrees, and one atom of each site, with its Wyckoff position and fractional coordinates. Wave vectors and meshes refer to the primitive cell that was calculated, which isn't always the one printed. An atom's neighbours are those within 1.2 times the distance of its nearest, with each distance scaled by the two atoms' covalent radii, and any within the sum of those radii.

## Exchanges

The energy in eV to exchange two atoms and relax, from the cheapest to the dearest exchange tried:
In S1, in a cell of 52 atoms: Li with Al, 0.76 to 1.98; Li with Er, 0.69 to 1.69; Li with Pb, 0.25 to 0.52; Al with Er, 1.51 to 1.72; Al with Pb, 0.62 to 2.28; Er with Pb, 1.07 to 1.40.
In S2, in a cell of 52 atoms: Li with Al, 0.72 to 1.89; Li with Er, 0.72 to 1.69; Li with Pb, 0.20 to 0.53; Al with Er, 1.10 to 1.66; Al with Pb, 0.61 to 2.10; Er with Pb, 1.05 to 1.35.
In S3, in a cell of 52 atoms: Li with Al, 1.42 to 2.63; Li with Er, 0.99 to 2.52; Li with Pb, 0.39 to 0.71; Al with Er, 1.17 to 1.49; Al with Pb, 1.72 to 2.13; Er with Pb, 0.87 to 1.07.

## Framework F1

Framework F1 was taken from state S1. In its cell of 52 atoms, Li and Pb share sites, which gives 70 arrangements. With the shared sites taken as alike it has space group P1, and 2 symmetry operations map the cell on itself. Symmetry leaves 38 distinct ones, and all were relaxed. In 2 the atoms left the framework as they relaxed.

At 300 K, kT = 0.02585 eV. For F1, the 10 largest terms g exp(−ΔE/kT), with ΔE in eV for the cell of 52 atoms above its lowest ordering, and g the number of arrangements that an ordering stands for:
1 × exp(−0.0000/0.02585) = 1
2 × exp(−0.2504/0.02585) = 0.0001242
2 × exp(−0.3780/0.02585) = 8.917e-07
2 × exp(−0.3793/0.02585) = 8.48e-07
2 × exp(−0.4113/0.02585) = 2.461e-07
2 × exp(−0.4722/0.02585) = 2.339e-08
2 × exp(−0.4817/0.02585) = 1.619e-08
2 × exp(−0.5060/0.02585) = 6.315e-09
1 × exp(−0.4908/0.02585) = 5.681e-09
2 × exp(−0.5197/0.02585) = 3.713e-09
The other 28 orderings add 6.459e-10.
Z = 1, so F = −kT ln Z = 0.0000 eV for the cell, or 0.00 meV/atom. The mean ΔE is 0.0000 eV, so S = ln Z + ⟨ΔE⟩/kT = 0.000 + 0.001 = 0.001 k for the cell, against ln 70 = 4.248 k for a random arrangement.

The lowest ordering of F1:
P1; a 7.004, b 7.376, c 15.966, α 84.1, β 79.5, γ 89.4
Li 0.465 0.185 0.282
Li 0.929 0.059 0.364
Er 0.378 0.878 0.479
Er 0.831 0.703 0.597
Al 0.526 0.553 0.099
Al 0.242 0.209 0.868
Pb 0.004 0.353 0.152
Pb 0.760 0.387 0.827
Br 0.811 0.028 0.220
Br 0.983 0.124 0.976
Br 0.503 0.022 0.871
Br 0.919 0.738 0.755
Br 0.637 0.544 0.228
Br 0.020 0.039 0.536
Br 0.570 0.200 0.429
Br 0.729 0.696 0.436
Br 0.182 0.547 0.535
Br 0.118 0.365 0.309
Br 0.481 0.875 0.640
Br 0.332 0.507 0.879
Br 0.266 0.738 0.097
Br 0.667 0.369 0.661
Br 0.273 0.880 0.324
Br 0.127 0.213 0.742
Br 0.443 0.249 0.092
Br 0.787 0.633 0.993
Li has 6 Br at 2.60–3.05 Å; Er has 6 Br at 2.72–2.82 Å; Al has 4 Br at 2.27–2.34 Å; Pb has 4 or 6 Br at 2.77–3.40 Å (uncounted ones from 3.34).
Volume 31.02 Å³/atom. Energy 0.0 meV/atom.

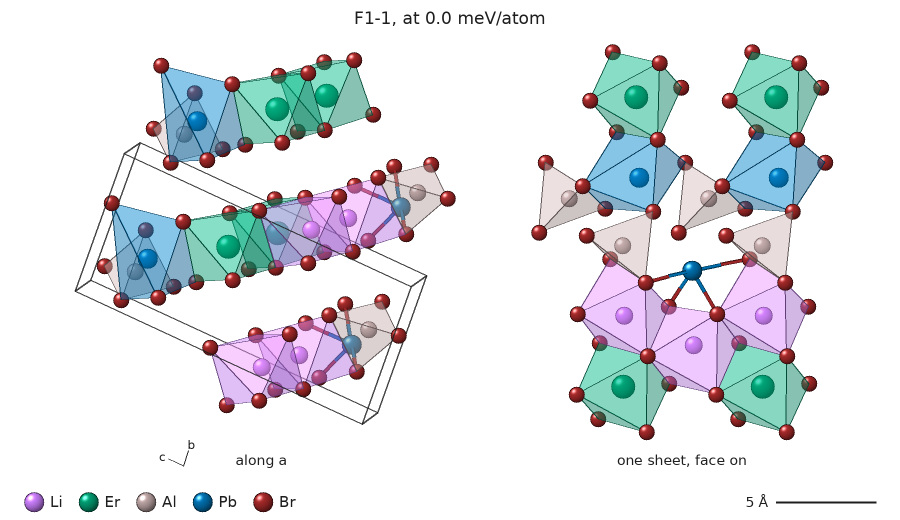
F1-1, at 0.0 meV/atom, seen along a (left) and as one sheet, face on (right), with its conventional cell outlined. Polyhedra are drawn round Li, Er, Al and Pb where four to nine neighbours enclose it.

The special quasirandom structure of F1, relaxed:
P1; a 10.166, b 10.201, c 16.186, α 101.0, β 93.6, γ 93.2
Li 0.835 0.664 0.276
Li 0.576 0.521 0.362
Li 0.045 0.989 0.357
Li 0.671 0.339 0.188
Er 0.242 0.385 0.491
Er 0.931 0.235 0.599
Er 0.748 0.873 0.480
Er 0.439 0.739 0.601
Al 0.997 0.443 0.097
Al 0.992 0.774 0.869
Al 0.535 0.960 0.093
Al 0.493 0.277 0.867
Pb 0.169 0.799 0.148
Pb 0.817 0.426 0.828
Pb 0.359 0.192 0.269
Pb 0.321 0.931 0.827
Br 0.603 0.568 0.217
Br 0.585 0.445 0.972
Br 0.768 0.737 0.870
Br 0.909 0.170 0.753
Br 0.927 0.387 0.219
Br 0.007 0.974 0.535
Br 0.814 0.617 0.429
Br 0.981 0.296 0.441
Br 0.181 0.646 0.545
Br 0.114 0.750 0.305
Br 0.195 0.319 0.644
Br 0.093 0.578 0.880
Br 0.223 0.481 0.105
Br 0.853 0.484 0.662
Br 0.288 0.457 0.339
Br 0.048 0.832 0.744
Br 0.902 0.645 0.089
Br 0.923 0.281 0.984
Br 0.081 0.055 0.212
Br 0.083 0.942 0.975
Br 0.269 0.240 0.872
Br 0.417 0.676 0.756
Br 0.460 0.905 0.218
Br 0.503 0.474 0.542
Br 0.305 0.124 0.430
Br 0.482 0.792 0.440
Br 0.680 0.135 0.535
Br 0.627 0.270 0.325
Br 0.702 0.821 0.640
Br 0.593 0.078 0.872
Br 0.756 0.985 0.097
Br 0.354 0.986 0.661
Br 0.794 0.922 0.325
Br 0.546 0.334 0.741
Br 0.454 0.169 0.085
Br 0.430 0.797 0.990
Li has 3 to 5 Br at 2.45–3.03 Å (uncounted ones from 2.95); Er has 6 Br at 2.71–2.84 Å; Al has 4 Br at 2.24–2.36 Å; Pb has 5 to 7 Br at 2.77–3.40 Å (uncounted ones from 3.48).
Volume 31.56 Å³/atom. Energy +9.2 meV/atom.

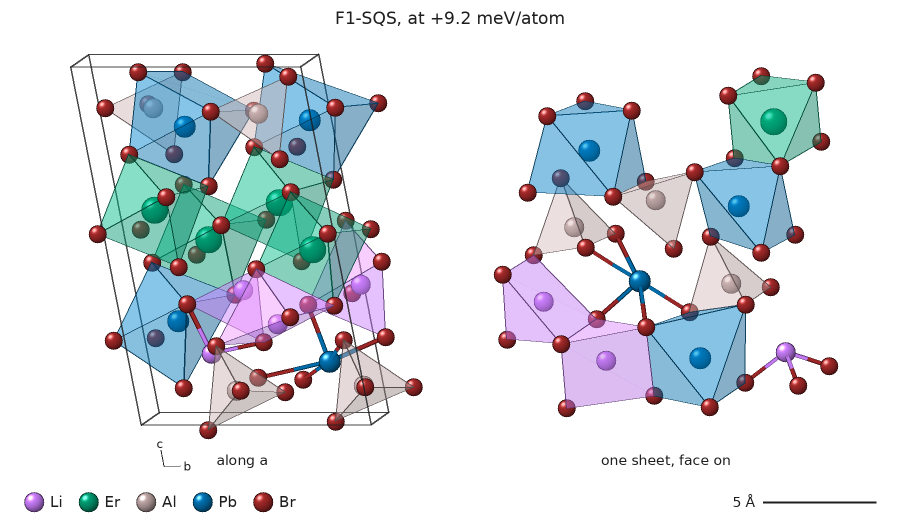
F1-SQS, at +9.2 meV/atom, seen along a (left) and as one sheet, face on (right), with its conventional cell outlined. Polyhedra are drawn round Li, Er, Al and Pb where four to nine neighbours enclose it.

## Framework F2

Framework F2 was taken from state S2. In its cell of 52 atoms, Li and Pb share sites, which gives 70 arrangements. With the shared sites taken as alike it has space group P1, and 2 symmetry operations map the cell on itself. Symmetry leaves 38 distinct ones, and all were relaxed. In 1 the atoms left the framework as they relaxed.

At 300 K, kT = 0.02585 eV. For F2, the 10 largest terms g exp(−ΔE/kT), with ΔE in eV for the cell of 52 atoms above its lowest ordering, and g the number of arrangements that an ordering stands for:
1 × exp(−0.0000/0.02585) = 1
2 × exp(−0.1962/0.02585) = 0.00101
2 × exp(−0.3128/0.02585) = 1.113e-05
1 × exp(−0.3365/0.02585) = 2.224e-06
2 × exp(−0.3729/0.02585) = 1.086e-06
2 × exp(−0.3954/0.02585) = 4.564e-07
2 × exp(−0.4632/0.02585) = 3.313e-08
2 × exp(−0.4740/0.02585) = 2.18e-08
2 × exp(−0.4769/0.02585) = 1.944e-08
2 × exp(−0.4770/0.02585) = 1.94e-08
The other 28 orderings add 6.667e-09.
Z = 1.001, so F = −kT ln Z = 0.0000 eV for the cell, or 0.00 meV/atom. The mean ΔE is 0.0002 eV, so S = ln Z + ⟨ΔE⟩/kT = 0.001 + 0.008 = 0.009 k for the cell, against ln 70 = 4.248 k for a random arrangement.

At 900 K, kT = 0.07756 eV. For F2, the 10 largest terms g exp(−ΔE/kT), with ΔE in eV for the cell of 52 atoms above its lowest ordering, and g the number of arrangements that an ordering stands for:
1 × exp(−0.0000/0.07756) = 1
2 × exp(−0.1962/0.07756) = 0.1593
2 × exp(−0.3128/0.07756) = 0.03544
2 × exp(−0.3729/0.07756) = 0.01632
1 × exp(−0.3365/0.07756) = 0.01305
2 × exp(−0.3954/0.07756) = 0.01222
2 × exp(−0.4632/0.07756) = 0.005098
2 × exp(−0.4740/0.07756) = 0.004435
2 × exp(−0.4769/0.07756) = 0.004268
2 × exp(−0.4770/0.07756) = 0.004265
The other 28 orderings add 0.008204.
Z = 1.263, so F = −kT ln Z = -0.0181 eV for the cell, or -0.35 meV/atom. The mean ΔE is 0.0562 eV, so S = ln Z + ⟨ΔE⟩/kT = 0.233 + 0.724 = 0.957 k for the cell, against ln 70 = 4.248 k for a random arrangement.

For F2 against temperature: the mean energy and the free energy of the arrangements (meV/atom above the lowest state, without vibrations), their entropy and heat capacity (k per atom), the lowest ordering's share, and the Warren–Cowley parameters of nearest shared sites (Li-Pb), which are negative where unlike neighbours are commoner than by chance. Where the atoms' sizes differ much, that shell can miss the longer bonds, and since the parameters are normalised by the overall composition they can then pass their usual bounds. An ordering's symmetry copies count as arrangements here. A random arrangement's entropy is 0.082 k per atom.
100 K: E +2.8, F +2.8, S 0.000, C 0.000, lowest 100%, α -0.20
200 K: E +2.8, F +2.8, S 0.000, C 0.000, lowest 100%, α -0.20
300 K: E +2.8, F +2.8, S 0.000, C 0.001, lowest 100%, α -0.20
450 K: E +2.9, F +2.8, S 0.002, C 0.008, lowest 99%, α -0.20
600 K: E +3.0, F +2.8, S 0.005, C 0.019, lowest 95%, α -0.20
750 K: E +3.4, F +2.7, S 0.011, C 0.033, lowest 88%, α -0.20
900 K: E +3.9, F +2.5, S 0.018, C 0.046, lowest 79%, α -0.20
1050 K: E +4.6, F +2.2, S 0.026, C 0.053, lowest 69%, α -0.21
1200 K: E +5.3, F +1.8, S 0.033, C 0.056, lowest 60%, α -0.21
1500 K: E +6.7, F +0.8, S 0.046, C 0.051, lowest 44%, α -0.21
1800 K: E +7.9, F -0.5, S 0.054, C 0.043, lowest 33%, α -0.20

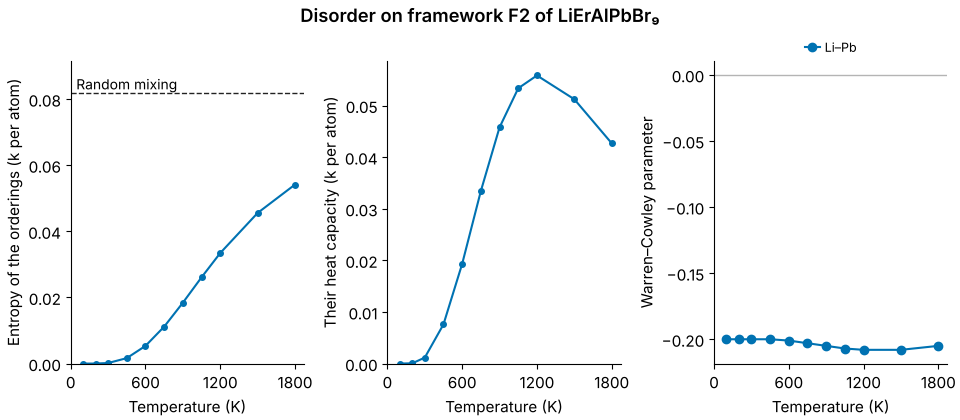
The orderings of framework F2 in equilibrium, without vibrations. Their entropy is 0.000 k per atom at 300 K and 0.018 at 900 K, against 0.082 for random mixing. A negative Warren–Cowley parameter means that unlike neighbours are commoner than by chance.

The lowest ordering of F2:
P1; a 7.001, b 7.853, c 15.664, α 95.9, β 92.4, γ 106.5
Li 0.119 0.796 0.284
Li 0.665 0.915 0.369
Er 0.249 0.109 0.480
Er 0.819 0.289 0.598
Al 0.995 0.431 0.100
Al 0.474 0.778 0.873
Pb 0.563 0.625 0.155
Pb 0.913 0.604 0.829
Br 0.840 0.943 0.227
Br 0.724 0.856 0.982
Br 0.272 0.961 0.878
Br 0.663 0.261 0.754
Br 0.842 0.433 0.229
Br 0.540 0.955 0.537
Br 0.970 0.789 0.433
Br 0.976 0.289 0.437
Br 0.535 0.436 0.534
Br 0.393 0.616 0.312
Br 0.098 0.119 0.643
Br 0.284 0.485 0.880
Br 0.199 0.253 0.093
Br 0.066 0.619 0.663
Br 0.396 0.098 0.322
Br 0.631 0.776 0.746
Br 0.178 0.730 0.097
Br 0.744 0.359 0.992
Li has 5 or 6 Br at 2.58–3.00 Å; Er has 6 Br at 2.72–2.83 Å; Al has 4 Br at 2.27–2.34 Å; Pb has 5 or 6 Br at 2.77–3.40 Å (uncounted ones from 3.47).
Volume 31.51 Å³/atom. Energy +2.8 meV/atom.

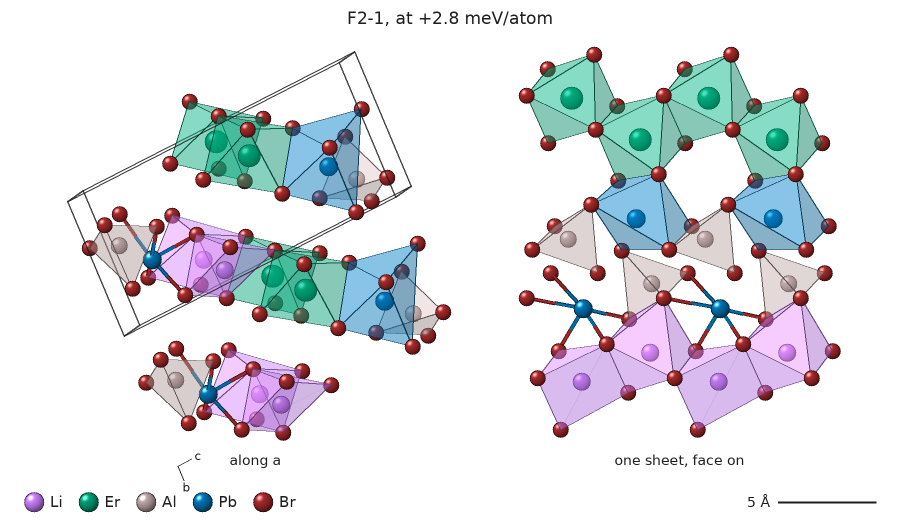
F2-1, at +2.8 meV/atom, seen along a (left) and as one sheet, face on (right), with its conventional cell outlined. Polyhedra are drawn round Li, Er, Al and Pb where four to nine neighbours enclose it.

The special quasirandom structure of F2, relaxed:
P1; a 8.920, b 11.903, c 16.925, α 110.3, β 96.3, γ 96.7
Li 0.621 0.700 0.620
Li 0.811 0.017 0.714
Li 0.099 0.168 0.634
Li 0.892 0.274 0.208
Er 0.940 0.825 0.516
Er 0.257 0.961 0.400
Er 0.450 0.318 0.503
Er 0.766 0.463 0.391
Al 0.655 0.229 0.899
Al 0.169 0.409 0.131
Al 0.148 0.741 0.911
Al 0.690 0.929 0.128
Pb 0.327 0.520 0.724
Pb 0.516 0.900 0.850
Pb 0.349 0.741 0.171
Pb 0.008 0.387 0.853
Br 0.769 0.834 0.772
Br 0.278 0.436 0.019
Br 0.151 0.217 0.132
Br 0.087 0.822 0.247
Br 0.530 0.087 0.766
Br 0.486 0.520 0.457
Br 0.665 0.878 0.564
Br 0.421 0.123 0.558
Br 0.223 0.782 0.468
Br 0.356 0.741 0.682
Br 0.790 0.674 0.356
Br 0.926 0.455 0.126
Br 0.170 0.931 0.910
Br 0.038 0.412 0.353
Br 0.081 0.977 0.677
Br 0.328 0.552 0.250
Br 0.395 0.689 0.922
Br 0.037 0.698 0.014
Br 0.269 0.306 0.779
Br 0.777 0.933 0.005
Br 0.681 0.735 0.129
Br 0.623 0.325 0.236
Br 0.015 0.600 0.781
Br 0.985 0.026 0.465
Br 0.172 0.365 0.560
Br 0.903 0.624 0.562
Br 0.728 0.276 0.457
Br 0.854 0.235 0.691
Br 0.287 0.161 0.350
Br 0.442 0.971 0.128
Br 0.675 0.423 0.902
Br 0.513 0.889 0.336
Br 0.609 0.471 0.664
Br 0.852 0.069 0.242
Br 0.902 0.176 0.904
Br 0.537 0.186 0.998
Li has 5 or 6 Br at 2.54–3.08 Å; Er has 6 Br at 2.65–2.90 Å; Al has 4 Br at 2.26–2.36 Å; Pb has 5 or 6 Br at 2.79–3.33 Å (uncounted ones from 3.37).
Volume 31.76 Å³/atom. Energy +11.9 meV/atom.

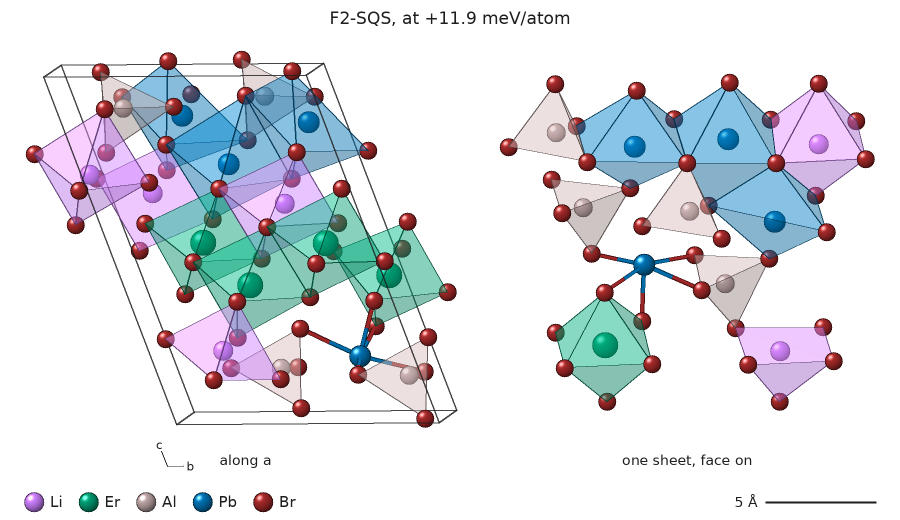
F2-SQS, at +11.9 meV/atom, seen along a (left) and as one sheet, face on (right), with its conventional cell outlined. Polyhedra are drawn round Li, Er, Al and Pb where four to nine neighbours enclose it.

## Framework F3

Framework F3 was taken from state S3. In its cell of 52 atoms, Li and Pb share sites, which gives 70 arrangements. With the shared sites taken as alike it has space group P1, and 2 symmetry operations map the cell on itself. Symmetry leaves 38 distinct ones, and all were relaxed. In 7 the atoms left the framework as they relaxed.

At 300 K, kT = 0.02585 eV. For F3, the 10 largest terms g exp(−ΔE/kT), with ΔE in eV for the cell of 52 atoms above its lowest ordering, and g the number of arrangements that an ordering stands for:
1 × exp(−0.0000/0.02585) = 1
2 × exp(−0.2788/0.02585) = 4.14e-05
2 × exp(−0.3927/0.02585) = 5.067e-07
1 × exp(−0.3777/0.02585) = 4.513e-07
2 × exp(−0.4242/0.02585) = 1.495e-07
2 × exp(−0.4563/0.02585) = 4.32e-08
2 × exp(−0.5452/0.02585) = 1.389e-09
2 × exp(−0.6024/0.02585) = 1.519e-10
2 × exp(−0.6107/0.02585) = 1.099e-10
2 × exp(−0.6194/0.02585) = 7.855e-11
The other 28 orderings add 6.02e-11.
Z = 1, so F = −kT ln Z = 0.0000 eV for the cell, or 0.00 meV/atom. The mean ΔE is 0.0000 eV, so S = ln Z + ⟨ΔE⟩/kT = 0.000 + 0.000 = 0.001 k for the cell, against ln 70 = 4.248 k for a random arrangement.

The lowest ordering of F3:
P1; a 7.816, b 10.005, c 10.977, α 94.5, β 106.7, γ 91.8
Li 0.441 0.477 0.388
Li 0.619 0.382 0.044
Er 0.160 0.368 0.071
Er 0.832 0.667 0.928
Al 0.209 0.788 0.511
Al 0.806 0.248 0.504
Pb 0.006 0.022 0.788
Pb 0.985 0.995 0.214
Br 0.452 0.540 0.173
Br 0.667 0.846 0.056
Br 0.246 0.562 0.520
Br 0.307 0.883 0.720
Br 0.910 0.830 0.424
Br 0.861 0.183 0.994
Br 0.245 0.258 0.300
Br 0.935 0.540 0.158
Br 0.764 0.473 0.508
Br 0.700 0.161 0.291
Br 0.651 0.148 0.625
Br 0.134 0.855 0.017
Br 0.758 0.790 0.706
Br 0.061 0.494 0.849
Br 0.102 0.203 0.587
Br 0.556 0.489 0.840
Br 0.359 0.877 0.382
Br 0.350 0.192 0.968
Li has 4 or 5 Br at 2.49–2.92 Å; Er has 6 Br at 2.66–2.85 Å; Al has 4 Br at 2.29–2.33 Å; Pb has 7 Br at 2.88–3.29 Å.
Volume 31.47 Å³/atom. Energy +4.0 meV/atom.

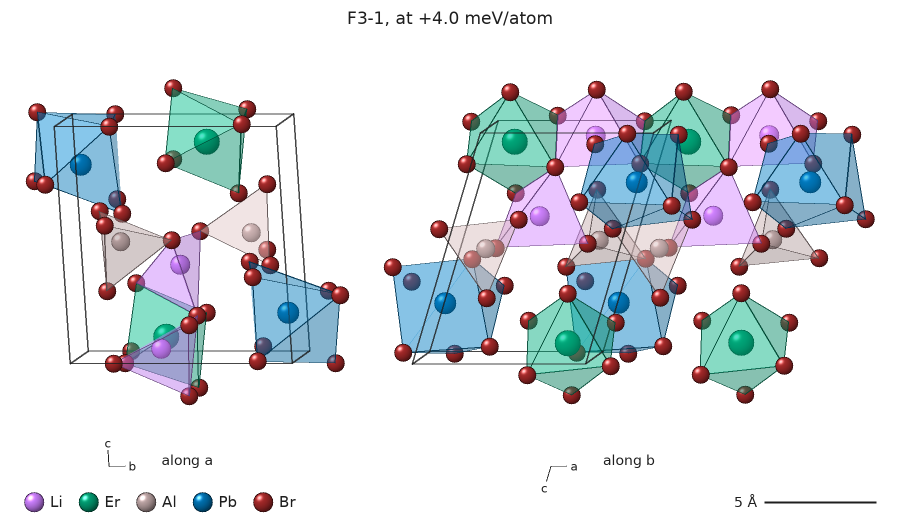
F3-1, at +4.0 meV/atom, seen along a (left) and along b (right), with its conventional cell outlined. Polyhedra are drawn round Li, Er, Al and Pb.

The special quasirandom structure of F3, relaxed:
P1; a 11.436, b 12.561, c 13.108, α 102.1, β 109.1, γ 102.6
Li 0.610 0.261 0.784
Li 0.604 0.761 0.282
Li 0.951 0.973 0.611
Li 0.231 0.120 0.142
Er 0.946 0.225 0.857
Er 0.074 0.283 0.614
Er 0.930 0.741 0.367
Er 0.074 0.813 0.124
Al 0.484 0.241 0.459
Al 0.495 0.245 0.015
Al 0.482 0.742 0.956
Al 0.500 0.776 0.523
Pb 0.895 0.461 0.083
Pb 0.220 0.623 0.605
Pb 0.792 0.892 0.889
Pb 0.781 0.381 0.391
Br 0.837 0.404 0.839
Br 0.938 0.733 0.892
Br 0.473 0.142 0.586
Br 0.275 0.228 0.349
Br 0.569 0.662 0.834
Br 0.017 0.029 0.847
Br 0.710 0.112 0.853
Br 0.831 0.692 0.128
Br 0.544 0.381 0.925
Br 0.703 0.253 0.134
Br 0.383 0.071 0.888
Br 0.983 0.479 0.628
Br 0.301 0.422 0.630
Br 0.154 0.867 0.359
Br 0.422 0.859 0.651
Br 0.154 0.100 0.611
Br 0.617 0.427 0.548
Br 0.037 0.786 0.595
Br 0.825 0.913 0.380
Br 0.944 0.235 0.385
Br 0.461 0.639 0.078
Br 0.272 0.733 0.848
Br 0.582 0.158 0.348
Br 0.007 0.540 0.349
Br 0.692 0.596 0.334
Br 0.841 0.153 0.620
Br 0.489 0.863 0.385
Br 0.716 0.792 0.622
Br 0.375 0.588 0.442
Br 0.981 0.001 0.125
Br 0.292 0.939 0.121
Br 0.167 0.358 0.851
Br 0.390 0.304 0.128
Br 0.136 0.613 0.114
Br 0.618 0.924 0.052
Br 0.042 0.300 0.089
Li has 4 or 5 Br at 2.48–2.83 Å; Er has 6 Br at 2.65–2.88 Å; Al has 4 Br at 2.24–2.36 Å; Pb has 6 or 7 Br at 2.84–3.38 Å.
Volume 31.79 Å³/atom. Energy +9.3 meV/atom.

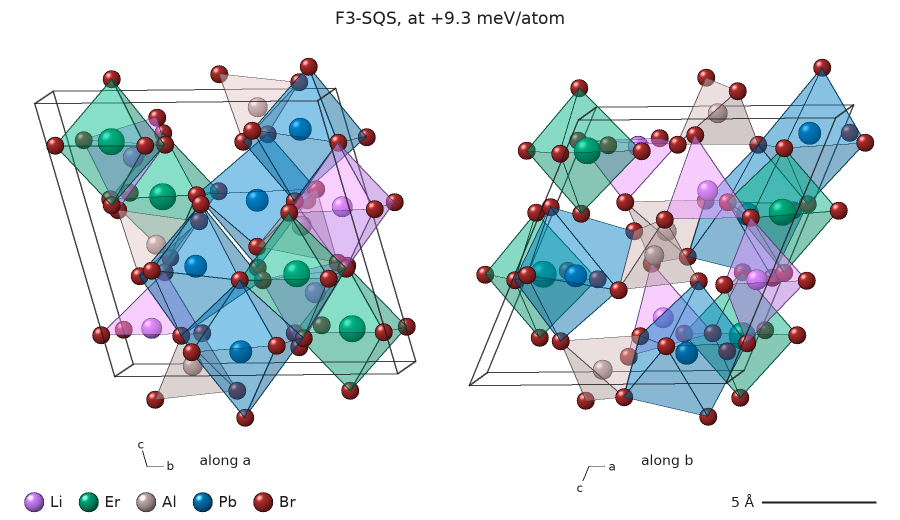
F3-SQS, at +9.3 meV/atom, seen along a (left) and along b (right), with its conventional cell outlined. Polyhedra are drawn round Li, Er, Al and Pb.

## Competing phases

188 phases of these elements were relaxed in the same potential. They are known or predicted structures, some with an element swapped. The lowest mixture of them with the composition LiErAlPbBr9, by shares of the atoms, with formation energies in eV per atom:
0.2308 of PbBr2 (Pnma), -0.9184
0.3077 of ErBr3 (C2/m), -2.1381
0.4615 of LiAlBr4 (P21/c), -1.5062
The mixture's formation energy is -1.5650 and that of the lowest state of LiErAlPbBr9 is -1.5461 eV per atom, so the crystal lies 18.9 meV/atom above the mixture at 0 K, without zero-point energy. At 0 K in this potential, LiErAlPbBr9 is unstable against decomposition into PbBr2, ErBr3 and LiAlBr4. A competing phase that the list lacks would raise that height.

Other phases, with the space group that each started in, its formation energy in eV per atom and its height in meV per atom above that mixture's plane, which isn't unique, as the mixture has fewer phases than elements:
Pb (Fm-3m) 0.000, 0
Al2PbBr8 (Pc) -1.222, 0
LiAlBr4 (I-4) -1.503, +4
Pb (P63/mmc) 0.005, +5
PbBr2 (C2/c) -0.914, +5
PbBr2 (P63/m) -0.913, +5
Pb (P63/mmc) 0.009, +9
LiAlBr4 (Pnma) -1.490, +16
Al2PbBr8 (C2/m) -1.202, +21
ErBr3 (Cmcm) -2.113, +26
AlBr3 (C2/m) -1.303, +33
PbBr2 (R-3m) -0.881, +38
Li3ErBr6 (C2) -1.923, +41
Li3ErBr6 (C2/c) -1.921, +42
AlBr3 (P21/c) -1.290, +46
LiBr (Fm-3m) -1.793, +54
ErBr3 (P63/m) -2.083, +55
LiBr (P63mc) -1.790, +57
LiPbBr3 (P21/m) -1.226, +64
LiBr (P63/mmc) -1.781, +66
Li2Pb3Br8 (C2/m) -1.133, +71
LiPbBr3 (Pnma) -1.194, +96
LiAlBr3 (P21/m) -1.409, +123
LiPb8 (I4/mmm) -0.049, +208
LiPb7 (Fm-3m) -0.064, +225
Er2Br5 (P21/m) -2.014, +233
ErBr4 (C2/m) -1.673, +313
LiPb5 (C2/m) -0.069, +317
AlBr4 (P-1) -1.007, +337
Li3Pb13 (Amm2) -0.089, +346
PbBr3 (C2/m) -0.636, +397
LiPb3 (Pm-3m) -0.145, +434
LiPb3 (I4/mmm) -0.136, +443
Li2Pb5 (P4/mbm) -0.137, +524
Li3Pb7 (C2/m) -0.168, +526
LiPb2 (Fd-3m) -0.198, +574
PbBr4 (P-1) -0.467, +635
Li3Pb5 (P4/mmm) -0.197, +672
Li2Pb3 (I4/mmm) -0.227, +699
Li3Pb4 (R-3) -0.250, +743
LiBr3 (R-3m) -0.827, +785
Li5Pb6 (C2/m) -0.267, +786
Li4Pb5 (Immm) -0.221, +809
LiPb (Pm-3m) -0.322, +836
LiPb (P4/mmm) -0.322, +836
Er5Br8 (C2/m) -1.705, +842
LiPb (I41/amd) -0.288, +870
Er2Br3 (C2/m) -1.681, +913
Li4Pb3 (I4/mmm) -0.324, +999
Li5Pb4 (P-1) -0.285, +1002
Li3Pb2 (I4/mmm) -0.316, +1074
LiBr7 (P-1) -0.407, +1088
Li5Pb3 (I4/mmm) -0.348, +1099
Li2Pb (Cmcm) -0.373, +1171
Li11Pb6 (Cmcm) -0.308, +1190
Al (Fm-3m) 0.000, +1211
Al (P63/mmc) 0.014, +1225
Li2Pb (R-3m) -0.306, +1238
Li9Pb4 (Cmcm) -0.358, +1245
Li9Pb4 (P63/mmc) -0.358, +1245
Al (P63/mmc) 0.035, +1246
Li7Pb3 (P21/m) -0.374, +1247
Li5Pb2 (R-3m) -0.378, +1276
Li13Pb5 (P-3m1) -0.387, +1285
Li8Pb3 (R-3m) -0.391, +1293
LiAl7 (Fm-3m) -0.040, +1309
LiAl8 (I4/mmm) -0.024, +1310
Al (Im-3m) 0.105, +1316
LiAl5 (Cmmm) -0.048, +1347
Li3Pb (Fm-3m) -0.388, +1349
Er6Br7 (C2/m) -1.431, +1351
Li3Al13 (Amm2) -0.048, +1370
Br2 (Cmce) 0.000, +1378
LiAl3 (Pm-3m) -0.097, +1390
LiAl4 (C2/m) -0.040, +1392
LiAl3 (I4/mmm) -0.083, +1404
Li2Al7 (P-31m) -0.048, +1409
Li13Pb4 (Pbam) -0.358, +1413
Li7Pb2 (P-3m1) -0.377, +1424
Br2 (Fddd) 0.056, +1433
Li7Pb2 (Cmmm) -0.363, +1438
Er2Al17 (P63/mmc) -0.092, +1456
Li15Pb4 (I-43d) -0.366, +1462
Li7Pb2 (Pbam) -0.334, +1467
LiAl2 (I41/amd) -0.107, +1473
Li3Al7 (R-3m) -0.068, +1474
ErAl5 (P6322) -0.254, +1492
ErAl4 (Imma) -0.352, +1501
Li3Al5 (Cmmm) -0.107, +1518
Li10Pb3 (P-43m) -0.256, +1526
Li17Pb4 (F-43m) -0.344, +1530
ErBr (R-3m) -1.362, +1536
Li2Al3 (P4/m) -0.111, +1541
ErAl3 (Pm-3m) -0.461, +1552
ErAl3 (R-3m) -0.456, +1557
LiAl (Fd-3m) -0.205, +1559
ErAl3 (R-3m) -0.451, +1562
Er3Al11 (Immm) -0.336, +1563
Li22Pb5 (F-43m) -0.321, +1566
ErBr (P-3m1) -1.305, +1593
Br2 (Immm) 0.234, +1612
Li5Al4 (P-3m1) -0.205, +1620
LiAl (P63/mmc) -0.120, +1644
LiErPb (P63mc) -0.596, +1649
LiErPb (P-62m) -0.595, +1650
Li5Pb (P-3m1) -0.275, +1655
Li3Al2 (R-3m) -0.200, +1674
ErAl2 (Fd-3m) -0.535, +1745
ErAl2 (P6/mmm) -0.511, +1770
Li2Al (Cmcm) -0.177, +1771
Li9Al4 (C2/m) -0.165, +1811
Li5Al2 (R-3m) -0.136, +1864
Li7Al3 (C2/m) -0.113, +1872
Li8Al3 (R-3m) -0.112, +1903
Li8Pb (I4/mmm) -0.154, +1904
Li3Al (Cmcm) -0.126, +1913
Er3Al5 (Pnma) -0.467, +1947
Er3Al5 (Cmcm) -0.462, +1952
Li3Al (I4/mmm) -0.087, +1953
Li3Al (Fm-3m) -0.084, +1955
Li4Al (R-3m) -0.089, +2006
Li7Al2 (P-31m) -0.054, +2016
Li13Al3 (Fd-3m) -0.090, +2019
Er2Al3 (Fdd2) -0.466, +2029
Li15Pb (P-6m2) -0.081, +2090
Li6Al (R-3m) -0.056, +2102
Li13Al2 (P-1) -0.057, +2111
Er10Al5Br4 (I4/mcm) -0.807, +2127
Er3Al4 (Immm) -0.459, +2127
Br2 (Pm-3m) 0.758, +2135
Li7Al (Fm-3m) -0.040, +2138
Li8Al (I4/mmm) -0.031, +2162
Li15Al (P-6m2) -0.020, +2227
Er6Al7 (R-3m) -0.417, +2275
Li (P63/mmc) 0.000, +2316
Li (R-3m) 0.000, +2316
Li (Fm-3m) 0.001, +2316
Li (Im-3m) 0.002, +2318
ErAl (Pbcm) -0.450, +2365
ErAl (Cmcm) -0.434, +2381
ErAl (Pm-3m) -0.429, +2387
Li2ErAl (Fm-3m) -0.170, +2396
ErAl (Cmcm) -0.418, +2397
LiEr6Al5 (Cmmm) -0.378, +2530
Er16Al13 (P-62m) -0.388, +2593
LiEr4Al3 (I4/mmm) -0.346, +2608
Er4Al3 (R-3) -0.355, +2689
Er3Al2 (I4/mcm) -0.373, +2764
Er3Al2 (P42/mnm) -0.367, +2769
LiEr2Al (Fm-3m) -0.222, +2869
Er5Al3 (I4/mcm) -0.341, +2875
Er5Al3 (P63/mcm) -0.317, +2899
Er2Al (P63/mmc) -0.334, +3016
Er2Al (Pnma) -0.334, +3016
Li5Er3 (P4/mmm) 0.064, +3168
Er3Al (P63/mmc) -0.231, +3386
Er3Al (Pm-3m) -0.225, +3393
Er4Al (I4/mmm) -0.158, +3620
Er5Al (C2/m) -0.116, +3769
Er (P63/mmc) 0.000, +4419
Er (R-3m) 0.008, +4427
Er (P63/mmc) 0.013, +4432
Er (Fm-3m) 0.029, +4449

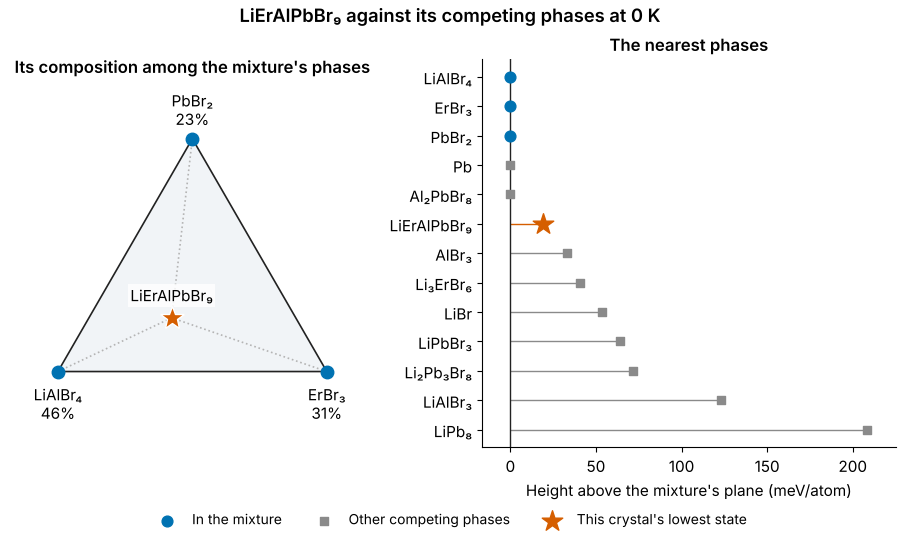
At 0 K the lowest state of LiErAlPbBr9 lies 18.9 meV/atom above the lowest mixture of the competing phases that were tried, which by shares of the atoms is 46% LiAlBr4, 31% ErBr3 and 23% PbBr2. On the right, the lowest form of each nearby phase is set against a plane through the mixture's energies. With fewer phases than elements that plane isn't unique, so the other phases' heights depend on its choice.

## The polymorphs against temperature

A polymorph is one ordered structure, or one framework with all its orderings, and states of nearly the same structure count as one. Its free energy is its static energy, with the free energy of its own orderings if it has any, plus harmonic vibrations, which for a framework are interpolated between those of up to three orderings. The symmetry copies of a framework's lowest ordering don't count as entropy in it, though some may remain where its symmetry wasn't found. Polymorphs don't mix: at each temperature the crystal takes the one of lowest free energy. The harmonic estimate flatters floppy frameworks, above all when hot, and knows nothing of melting. Orderings are worked out for only a few frameworks at most, so any other polymorph has no entropy of mixing, and its free energy is an upper bound.

In this potential, at 100, 200, 300, 450 and 600 K LiErAlPbBr9 is unstable, and would split into ErBr3, LiAlBr4 and PbBr2; at 750 K it is unstable, and would split into ErBr3, LiBr, PbBr2 and Al2Br6 gas; at 900 K it is unstable, and would split into ErBr3, LiBr, PbBr2 and AlBr3 gas. The products are the lowest mixture of the competing phases at each temperature, as ordered harmonic solids or ideal gases at 1 bar. There are no liquids, so a temperature at which a gas appears is rough. They form no solid solutions, which flatters a hot crystal. Nothing here says how fast it would split. Among the products at 0 K, ErBr3 and LiAlBr4 came from a known structure with an element swapped. PbBr2 had over 1% of imaginary modes in a small supercell, which were counted as real, so the products' free energy is rough.

